# The vibrations of RbXeF3

The nominal charges in RbXeF3 are Rb +1, Xe +2 and F -1. These are the harmonic vibrations of its low states, in a learned interatomic potential.

## S1, at 0.0 meV/atom

Harmonic phonons, in a supercell of 60 atoms: the mean frequency is 5.26 THz and the highest 16.20 THz.
At Γ, in THz: 0.00 0.00 0.00 0.41 0.88 1.01 1.15 1.38 1.46 1.50 1.67 1.75 1.82 1.83 1.94 1.99 2.02 2.09 2.29 2.42 2.63 2.72 2.79 3.10 3.29 3.32 3.38 3.60 3.62 3.84 4.36 4.41 4.47 4.48 4.58 4.70 4.76 4.86 4.99 5.07 5.42 5.55 6.28 6.54 6.90 6.92 6.98 7.06 7.15 7.19 7.65 7.74 14.90 15.13 15.25 15.51 15.64 15.86 15.98 16.19
This small supercell only interpolates most wave vectors, so imaginary modes in it are weak evidence of instability. They came out at q = (0.5, 0, 0), 1.57i THz; q = (0, 0.5, 0.5), 1.46i THz; q = (0.5, 0, 0.5), 1.45i THz; q = (0, 0.333, -0.333), 1.32i THz.
On the mesh, 2.5% of the modes came out below 0.3i THz. Imaginary modes count as real in what follows.
The zero-point energy is 33.0 meV/atom. The vibrational free energy is -34.3 meV/atom at 300 K and -368.6 at 900 K, with entropies of 4.61 and 7.79 k per atom.

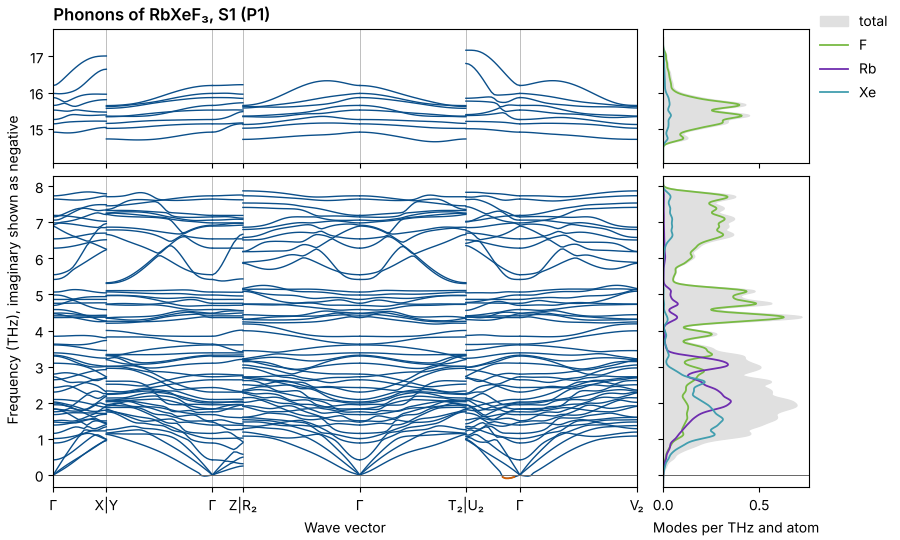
The phonon dispersion of S1, the lowest state, and its density of states by element, from finite displacements in a supercell of 320 atoms in the learned potential, with no splitting of longitudinal and transverse optical modes at Γ (the frequency axis is broken). No branch is imaginary by more than 0.1i THz. The search's smaller supercell had given 1.57i THz at q = (0.5, 0, 0), which this one doesn't bear out. The top tenth of the frequency range, which ends near 17.2 THz, is 88% F by kinetic energy, and the lowest 15% of the modes are 55% Xe, 24% Rb and 22% F.

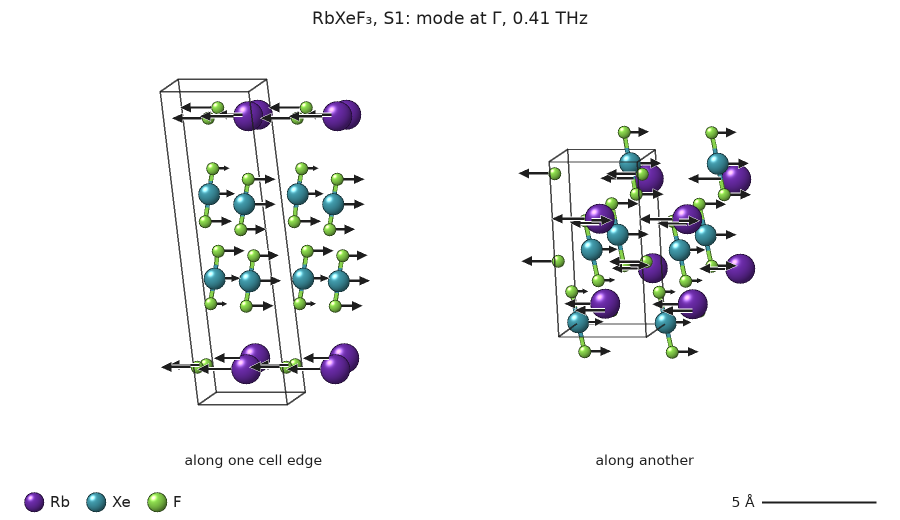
The lowest optical mode at Γ, in S1: 0.41 THz (14 cm⁻¹). By kinetic energy it is 51% Rb, 30% Xe and 20% F. The arrows give the atoms' displacements, much enlarged and seen along two edges of the cell. Those under 15% of the largest are left out.

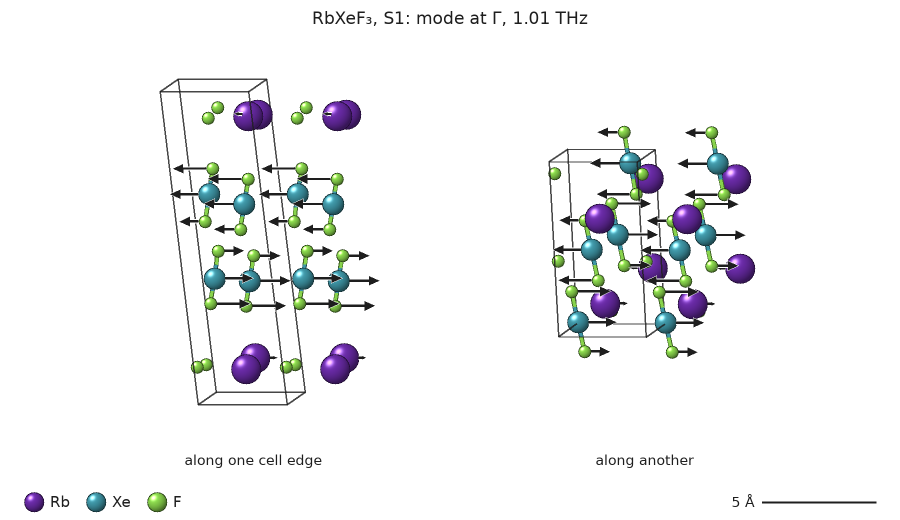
The mode at Γ in which Xe carries most of the motion, in S1: 1.01 THz (34 cm⁻¹). By kinetic energy it is 78% Xe and 20% F. The arrows give the atoms' displacements, much enlarged and seen along two edges of the cell. Those under 15% of the largest are left out.

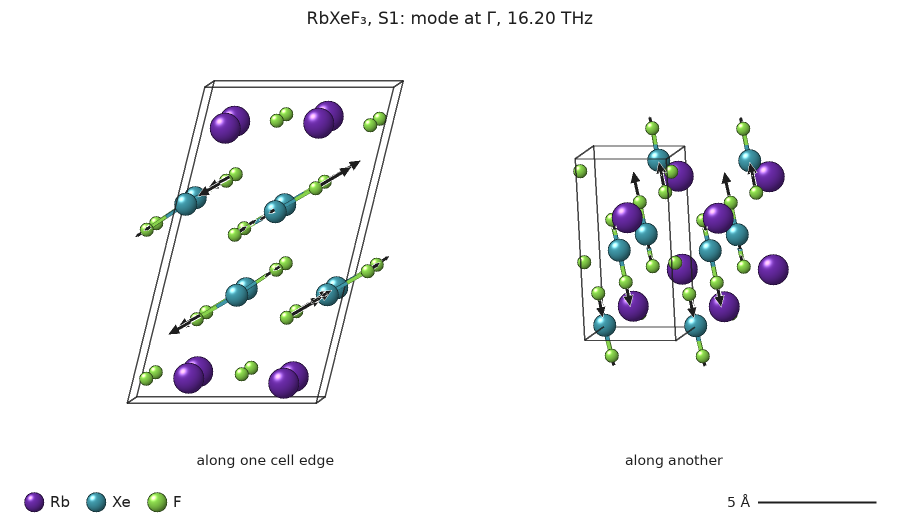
The highest mode at Γ, in S1: 16.20 THz (540 cm⁻¹). By kinetic energy it is 81% F and 19% Xe. The arrows give the atoms' displacements, much enlarged and seen along two edges of the cell. Those under 15% of the largest are left out.

## S2, at +0.3 meV/atom

Harmonic phonons, in a supercell of 80 atoms: the mean frequency is 5.33 THz and the highest 16.32 THz.
At Γ, in THz: 0.00 0.00 0.00 0.76 0.78 1.00 1.00 1.48 1.48 1.54 1.60 1.77 1.90 1.93 1.93 2.02 2.04 2.05 2.30 2.35 2.46 2.50 2.71 2.75 2.82 3.01 3.06 3.12 3.21 3.27 3.70 3.79 4.50 4.53 4.77 4.98 5.09 5.20 5.20 5.56 5.78 5.88 6.27 6.43 6.69 6.94 7.23 7.43 7.64 7.65 8.08 8.29 14.23 14.59 15.14 15.27 15.36 15.57 15.65 15.75
This small supercell only interpolates most wave vectors, so imaginary modes in it are weak evidence of instability. They came out at q = (0.333, 0, -0.333), 0.63i THz; q = (0.333, 0, 0.333), 0.63i THz; q = (0, 0.333, 0), 0.57i THz; q = (0.333, 0, 0), 0.52i THz.
On the mesh, 0.4% of the modes came out below 0.3i THz. Imaginary modes count as real in what follows.
The zero-point energy is 33.1 meV/atom. The vibrational free energy is -33.1 meV/atom at 300 K and -365.1 at 900 K, with entropies of 4.57 and 7.74 k per atom.

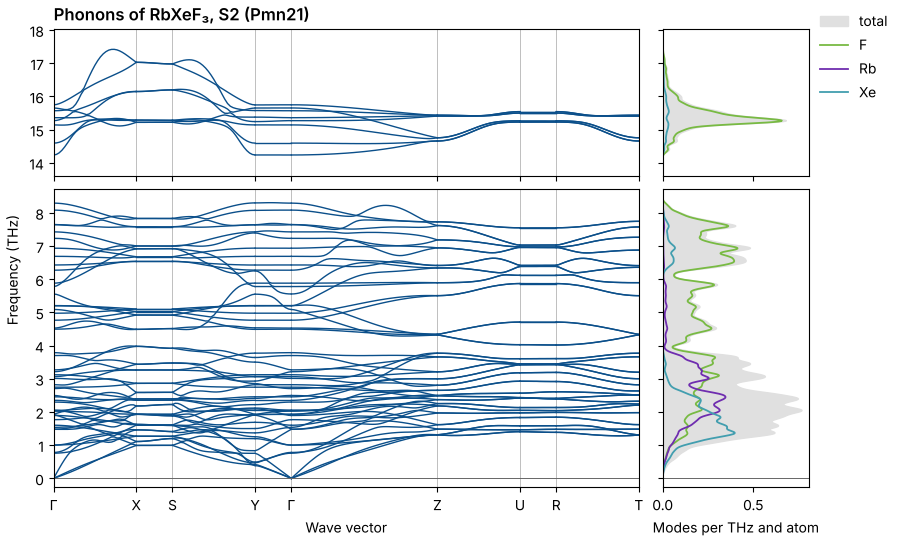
The phonon dispersion of S2, at +0.3 meV/atom, and its density of states by element, from finite displacements in a supercell of 640 atoms in the learned potential, with no splitting of longitudinal and transverse optical modes at Γ (the frequency axis is broken). No branch is imaginary. The search's smaller supercell had given 0.63i THz at q = (0.333, 0, -0.333), which this one doesn't bear out. The top tenth of the frequency range, which ends near 17.4 THz, is 82% F and 18% Xe by kinetic energy, and the lowest 15% of the modes are 58% Xe, 22% F and 20% Rb.

## S3, at +0.4 meV/atom

Harmonic phonons, in a supercell of 60 atoms: the mean frequency is 5.27 THz and the highest 16.25 THz.
At Γ, in THz: 0.00 0.00 0.00 0.37 0.89 1.01 1.15 1.35 1.36 1.44 1.61 1.79 1.85 1.96 1.96 2.02 2.05 2.10 2.27 2.34 2.69 2.77 2.77 3.12 3.27 3.32 3.44 3.47 3.67 3.96 4.28 4.34 4.46 4.50 4.54 4.74 4.78 4.82 4.88 5.00 5.38 5.66 6.30 6.56 6.90 6.95 6.99 7.05 7.13 7.21 7.59 7.74 14.90 15.12 15.22 15.42 15.62 15.77 16.00 16.25
This small supercell only interpolates most wave vectors, so imaginary modes in it are weak evidence of instability. They came out at q = (0.5, 0, 0.5), 1.15i THz; q = (0.5, 0, 0), 1.14i THz; q = (0, 0.5, 0.5), 1.09i THz; q = (0, 0.5, 0), 1.07i THz.
On the mesh, 1.9% of the modes came out below 0.3i THz. Imaginary modes count as real in what follows.
The zero-point energy is 32.9 meV/atom. The vibrational free energy is -34.3 meV/atom at 300 K and -368.7 at 900 K, with entropies of 4.61 and 7.79 k per atom.

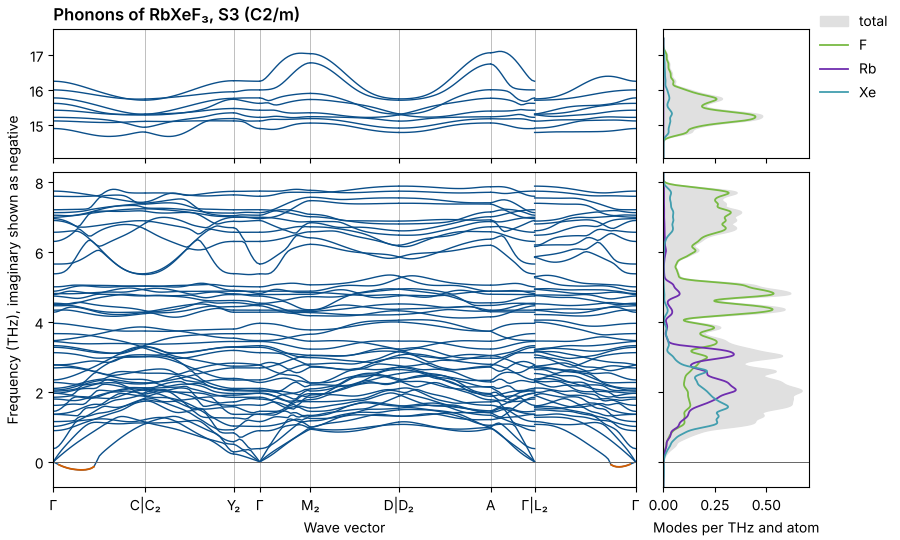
The phonon dispersion of S3, at +0.4 meV/atom, and its density of states by element, from finite displacements in a supercell of 320 atoms in the learned potential, with no splitting of longitudinal and transverse optical modes at Γ (the frequency axis is broken). A branch dips to 0.23i THz, but only where it is interpolated: at the wave vectors that the supercell holds, none is imaginary. The search's smaller supercell had given 1.15i THz at q = (0.5, 0, 0.5), which this one doesn't bear out. The top tenth of the frequency range, which ends near 17.1 THz, is 87% F by kinetic energy, and the lowest 15% of the modes are 54% Xe, 24% Rb and 22% F.
